# Absorption with the atoms in motion: K2AgPb3AuO6, polymorph F3

The nominal charges in K2AgPb3AuO6 are K +1, Ag +1, Pb +2, Au +3 and O -2.

## Absorption with the atoms in motion, of K2AgPb3AuO6 in polymorph F3

Structure: F3-20 (P1), 52 atoms, which stands for 52% of the polymorph's weight at 300 K; these results are for that ordering alone

Displacing a supercell's atoms lets light drive transitions that the static crystal forbids, by momentum or by symmetry, and it shifts and smears the allowed ones. So the independent-particle spectrum of the main supercell of 104 atoms, from the calculation of the gap against temperature, is compared at rest and as displaced for 300 K. Each is VASP's, in r²SCAN+rVV10 at the held density, on a 4×3×2 mesh of 12 distinct wave vectors, with Gaussians of 0.1 eV. It is used up to 5.84 eV, within which the empty bands cover every transition. The density comes from one wave vector and the mesh need not have the crystal's symmetry, so directions that should be alike can differ a little.

### At rest

The least gap on the mesh is 1.8395 eV. VASP printed these diagonal components:

```
  frequency dependent IMAGINARY DIELECTRIC FUNCTION (independent particle, no local field effects) density-density
     E(ev)      X         Y         Z
    1.000000    0.000000    0.000000    0.000000
    1.100000    0.000000    0.000000    0.000000
    1.200000    0.000000    0.000000    0.000000
    1.300000    0.000000    0.000000    0.000000
    1.400000    0.000000    0.000000    0.000000
    1.500000    0.000000    0.000000    0.000000
    1.600000    0.000000    0.000000    0.000000
    1.700000    0.000000    0.000004    0.000001
    1.800000    0.000045    0.001147    0.000362
    1.900000    0.002495    0.043733    0.014855
    2.000000    0.047422    0.291670    0.133583
    2.100000    0.285114    0.582310    0.445701
    2.200000    0.558635    0.821287    0.728210
    2.300000    0.871194    1.124194    1.013928
    2.400000    1.160291    1.151667    1.144253
    2.500000    1.609165    1.265586    1.170528
    2.600000    2.151239    1.508674    1.364232
    2.700000    2.114884    1.887723    1.563616
    2.800000    2.115280    2.189350    1.704675
    2.900000    2.306823    2.431363    2.022448
    3.000000    2.500061    3.028622    2.279582
    3.100000    3.006487    3.051832    2.607901
    3.200000    3.443421    2.811631    2.830020
    3.300000    3.735455    2.912519    2.999866
    3.400000    4.680793    3.015552    3.274840
    3.500000    5.512756    3.194616    3.594492
    3.600000    6.293978    3.457097    3.771509
    3.700000    6.929933    3.909574    4.817344
    3.800000    6.289051    4.638908    5.979679
    3.900000    5.639218    5.475494    6.912884
    4.000000    5.137539    6.047089    8.089421
    4.100000    4.957352    6.930074    8.992733
    4.200000    4.967889    7.587907    8.867119
    4.300000    5.610340    7.716630    7.636350
    4.400000    6.675183    7.715227    6.789348
    4.500000    7.255856    7.428808    6.498795
    4.600000    7.655693    6.677918    6.162956
    4.700000    7.392569    6.030659    5.755612
    4.800000    6.456682    5.542988    5.406080
    4.900000    6.318805    5.268350    5.100393
    5.000000    5.942555    5.128969    4.591858
    5.100000    5.503209    5.198298    4.375475
    5.200000    5.302947    5.210326    4.247420
    5.300000    5.235019    4.835738    4.043818
    5.400000    5.538509    4.640374    3.876713
    5.500000    5.939779    4.595841    3.855117
    5.600000    6.015418    4.719937    4.069103
    5.700000    5.885715    4.829945    4.017166
    5.800000    5.942937    4.978495    3.744741
```

### At 300 K, pattern 1, forward

The least gap on the mesh is 1.7564 eV. VASP printed these diagonal components:

```
  frequency dependent IMAGINARY DIELECTRIC FUNCTION (independent particle, no local field effects) density-density
     E(ev)      X         Y         Z
    1.000000    0.000000    0.000000    0.000000
    1.100000    0.000000    0.000000    0.000000
    1.200000    0.000000    0.000000    0.000000
    1.300000    0.000000    0.000000    0.000000
    1.400000    0.000000    0.000000    0.000000
    1.500000    0.000001    0.000032    0.000003
    1.600000    0.000080    0.002667    0.000201
    1.700000    0.001283    0.042393    0.003598
    1.800000    0.014729    0.172737    0.030312
    1.900000    0.128863    0.361548    0.159449
    2.000000    0.393298    0.604330    0.406730
    2.100000    0.576408    0.778924    0.584685
    2.200000    0.837702    0.968792    0.757541
    2.300000    1.259706    1.223163    0.934679
    2.400000    1.613140    1.426956    1.106500
    2.500000    1.754591    1.515642    1.392793
    2.600000    1.891241    1.547044    1.803536
    2.700000    2.109732    1.737447    2.006089
    2.800000    2.422215    1.943233    2.084823
    2.900000    2.704660    2.365301    2.250218
    3.000000    3.099961    2.594157    2.429542
    3.100000    3.489719    2.595128    2.628154
    3.200000    3.916845    2.746494    3.018219
    3.300000    4.436570    2.975640    3.361545
    3.400000    4.990291    3.092071    3.620169
    3.500000    5.462657    3.284569    3.908166
    3.600000    5.608412    3.777331    4.359958
    3.700000    5.777460    4.394957    5.137341
    3.800000    6.022394    4.990853    6.050960
    3.900000    5.754783    5.641894    6.613077
    4.000000    5.557988    6.286043    7.108708
    4.100000    5.612517    6.888488    7.527967
    4.200000    5.726539    7.346141    7.462984
    4.300000    5.896448    7.345750    7.247449
    4.400000    6.149044    7.118935    6.751342
    4.500000    6.307809    6.838012    6.280764
    4.600000    6.467235    6.556517    6.023252
    4.700000    6.330330    6.286429    5.702446
    4.800000    6.056384    5.845030    5.286447
    4.900000    5.911756    5.520637    4.926696
    5.000000    5.798072    5.406514    4.716579
    5.100000    5.654704    5.259009    4.486419
    5.200000    5.686728    5.136604    4.310349
    5.300000    5.807890    5.062698    4.067161
    5.400000    6.008263    5.080295    3.966746
    5.500000    6.023295    5.057538    3.939463
    5.600000    5.891925    4.875395    3.881857
    5.700000    5.830216    4.737749    3.843725
    5.800000    5.813423    4.708750    3.800447
```

### At 300 K, pattern 1, reversed

The least gap on the mesh is 1.5502 eV. VASP printed these diagonal components:

```
  frequency dependent IMAGINARY DIELECTRIC FUNCTION (independent particle, no local field effects) density-density
     E(ev)      X         Y         Z
    1.000000    0.000000    0.000000    0.000000
    1.100000    0.000000    0.000000    0.000000
    1.200000    0.000000    0.000000    0.000000
    1.300000    0.000000    0.000008    0.000003
    1.400000    0.000050    0.000955    0.000283
    1.500000    0.001694    0.021570    0.005887
    1.600000    0.015338    0.132340    0.042505
    1.700000    0.058916    0.311313    0.149223
    1.800000    0.143024    0.349514    0.264095
    1.900000    0.283238    0.521040    0.407715
    2.000000    0.562389    0.823049    0.762327
    2.100000    0.849815    1.218686    0.921312
    2.200000    1.096629    1.700839    0.945268
    2.300000    1.345437    2.008427    1.051181
    2.400000    1.714216    2.081862    1.219208
    2.500000    2.070992    2.324534    1.378098
    2.600000    2.194883    2.549472    1.507251
    2.700000    2.298309    2.758660    1.836348
    2.800000    2.467454    2.935143    2.175600
    2.900000    2.725428    2.985843    2.358687
    3.000000    3.141636    3.000542    2.509833
    3.100000    3.704221    2.929079    2.651061
    3.200000    4.188419    2.930514    2.964409
    3.300000    4.711319    3.141650    3.385461
    3.400000    5.242799    3.272752    3.849285
    3.500000    5.614310    3.261725    4.331418
    3.600000    5.766244    3.566477    4.953415
    3.700000    5.678381    4.075775    5.570933
    3.800000    5.591758    4.664305    6.187953
    3.900000    5.606167    5.172326    6.961536
    4.000000    5.650525    5.827282    7.683880
    4.100000    5.872408    6.394903    8.131047
    4.200000    5.894878    6.865687    7.883488
    4.300000    6.182934    7.162970    7.363066
    4.400000    6.488991    6.859837    6.801471
    4.500000    6.628031    6.491076    6.207188
    4.600000    6.537104    6.140832    5.848533
    4.700000    6.465083    5.702945    5.651258
    4.800000    6.364104    5.427003    5.300231
    4.900000    5.965960    5.304591    4.854023
    5.000000    5.768092    5.167768    4.647948
    5.100000    5.604832    5.054280    4.537559
    5.200000    5.478882    4.997803    4.439189
    5.300000    5.547557    4.822954    4.297708
    5.400000    5.791592    4.777116    4.205708
    5.500000    5.847823    4.747745    4.134806
    5.600000    5.858828    4.692155    4.038921
    5.700000    5.902112    4.611319    3.937871
    5.800000    5.840527    4.588487    3.895010
```

### At 300 K, pattern 2, forward

The least gap on the mesh is 1.5007 eV. VASP printed these diagonal components:

```
  frequency dependent IMAGINARY DIELECTRIC FUNCTION (independent particle, no local field effects) density-density
     E(ev)      X         Y         Z
    1.000000    0.000000    0.000000    0.000000
    1.100000    0.000000    0.000000    0.000000
    1.200000    0.000000    0.000001    0.000000
    1.300000    0.000011    0.000144    0.000113
    1.400000    0.000484    0.005352    0.004106
    1.500000    0.004556    0.032404    0.023078
    1.600000    0.016788    0.073858    0.048387
    1.700000    0.042681    0.205018    0.143634
    1.800000    0.109011    0.308156    0.276067
    1.900000    0.221124    0.476954    0.382346
    2.000000    0.399607    0.763794    0.582559
    2.100000    0.661283    0.955248    0.886285
    2.200000    0.941275    1.150129    1.359978
    2.300000    1.246082    1.308172    1.576272
    2.400000    1.555703    1.459520    1.520645
    2.500000    1.887847    1.844704    1.658693
    2.600000    2.115714    2.101418    1.825699
    2.700000    2.326296    2.280339    2.001474
    2.800000    2.608648    2.720294    2.167370
    2.900000    2.871783    3.079092    2.296160
    3.000000    3.163109    3.082078    2.391939
    3.100000    3.497062    3.214535    2.567741
    3.200000    3.963303    3.310694    2.823382
    3.300000    4.643670    3.320304    3.253280
    3.400000    5.053273    3.426910    3.626499
    3.500000    4.992815    3.572784    4.036744
    3.600000    4.903333    3.752583    4.472655
    3.700000    5.296393    4.075029    4.994907
    3.800000    5.563709    4.501318    5.811036
    3.900000    5.618310    5.144418    6.800486
    4.000000    5.748432    5.710357    7.381651
    4.100000    5.829219    6.161501    7.427874
    4.200000    5.977465    6.549729    7.664203
    4.300000    6.333269    6.887504    7.331877
    4.400000    6.645155    6.814487    6.730808
    4.500000    6.594006    6.511512    6.373084
    4.600000    6.396398    6.324038    5.971399
    4.700000    6.214029    5.994204    5.747441
    4.800000    6.107083    5.690026    5.531393
    4.900000    5.949009    5.534426    5.265533
    5.000000    5.754190    5.354796    4.748939
    5.100000    5.564821    5.196274    4.381947
    5.200000    5.505519    5.057807    4.237410
    5.300000    5.592620    5.008061    4.203269
    5.400000    5.684102    4.909160    4.133965
    5.500000    5.747729    4.791122    4.022834
    5.600000    5.763883    4.830972    4.025640
    5.700000    5.800863    4.946188    3.953923
    5.800000    5.774196    4.885725    3.871437
```

### At 300 K, pattern 2, reversed

The least gap on the mesh is 1.6967 eV. VASP printed these diagonal components:

```
  frequency dependent IMAGINARY DIELECTRIC FUNCTION (independent particle, no local field effects) density-density
     E(ev)      X         Y         Z
    1.000000    0.000000    0.000000    0.000000
    1.100000    0.000000    0.000000    0.000000
    1.200000    0.000000    0.000000    0.000000
    1.300000    0.000000    0.000000    0.000000
    1.400000    0.000000    0.000000    0.000000
    1.500000    0.000045    0.000014    0.000076
    1.600000    0.002819    0.001148    0.003998
    1.700000    0.037932    0.022107    0.047284
    1.800000    0.119972    0.120859    0.145164
    1.900000    0.231598    0.380225    0.230763
    2.000000    0.456179    0.693837    0.419358
    2.100000    0.599814    0.826859    0.586890
    2.200000    0.889830    1.062581    0.800749
    2.300000    1.358913    1.308567    1.046502
    2.400000    1.750549    1.476174    1.158374
    2.500000    2.071766    1.701129    1.356230
    2.600000    2.302908    2.047260    1.521647
    2.700000    2.505208    2.355507    1.664053
    2.800000    2.574193    2.558714    1.944610
    2.900000    2.734475    2.680784    2.214889
    3.000000    3.047031    2.866896    2.453624
    3.100000    3.537049    2.921164    2.681895
    3.200000    4.056031    2.957617    2.881531
    3.300000    4.684019    3.141322    3.103681
    3.400000    5.414510    3.408192    3.513993
    3.500000    5.867499    3.703963    4.135331
    3.600000    6.028916    3.985549    4.877744
    3.700000    6.069019    4.527014    5.526617
    3.800000    5.881992    5.090156    6.123400
    3.900000    5.506689    5.343614    6.646905
    4.000000    5.319583    5.918447    7.392271
    4.100000    5.392515    6.461799    7.894030
    4.200000    5.688996    6.682982    7.537582
    4.300000    6.157188    6.836821    7.213751
    4.400000    6.358504    6.751203    6.898065
    4.500000    6.426108    6.541981    6.496864
    4.600000    6.424294    6.360266    5.905052
    4.700000    6.504936    6.179128    5.355337
    4.800000    6.457876    6.003074    5.031728
    4.900000    6.161216    5.719575    4.792235
    5.000000    5.961416    5.432739    4.671070
    5.100000    5.798696    5.286246    4.548229
    5.200000    5.636016    5.118107    4.341107
    5.300000    5.688047    4.981142    4.144174
    5.400000    5.821219    4.860608    4.032704
    5.500000    5.999956    4.689138    4.000371
    5.600000    5.975165    4.581471    3.906954
    5.700000    5.798491    4.600217    3.823364
    5.800000    5.705261    4.646772    3.787000
```

### The onset and the weight

VASP's data file has the same curves more finely. Averaged over the three directions, over steps of 0.02 eV, and over each pair of arrangements, they are:

```
E (eV), at rest, pattern 1, pattern 2
1.32 0.0000 0.0000 0.0001
1.34 0.0000 0.0000 0.0002
1.36 0.0000 0.0000 0.0005
1.38 0.0000 0.0001 0.0010
1.40 0.0000 0.0002 0.0017
1.42 0.0000 0.0005 0.0027
1.44 0.0000 0.0009 0.0042
1.46 0.0000 0.0017 0.0059
1.48 0.0000 0.0030 0.0079
1.50 0.0000 0.0049 0.0100
1.52 0.0000 0.0078 0.0121
1.54 0.0000 0.0118 0.0143
1.56 0.0000 0.0171 0.0168
1.58 0.0000 0.0239 0.0200
1.60 0.0000 0.0323 0.0246
1.62 0.0000 0.0423 0.0312
1.64 0.0000 0.0539 0.0403
1.66 0.0000 0.0667 0.0521
1.68 0.0000 0.0804 0.0665
1.70 0.0000 0.0944 0.0832
1.72 0.0000 0.1083 0.1016
1.74 0.0000 0.1216 0.1208
1.76 0.0001 0.1346 0.1403
1.78 0.0002 0.1478 0.1599
1.80 0.0005 0.1626 0.1800
1.82 0.0013 0.1803 0.2011
1.84 0.0029 0.2028 0.2246
1.86 0.0060 0.2315 0.2517
1.88 0.0115 0.2673 0.2836
1.90 0.0207 0.3107 0.3208
1.92 0.0348 0.3610 0.3630
1.94 0.0550 0.4167 0.4092
1.96 0.0821 0.4754 0.4575
1.98 0.1165 0.5345 0.5058
2.00 0.1580 0.5918 0.5524
2.02 0.2058 0.6453 0.5958
2.04 0.2593 0.6944 0.6360
2.06 0.3171 0.7393 0.6742
2.08 0.3773 0.7812 0.7124
2.10 0.4376 0.8217 0.7530
2.12 0.4958 0.8626 0.7984
2.14 0.5506 0.9054 0.8496
2.16 0.6020 0.9510 0.9069
2.18 0.6518 0.9998 0.9691
2.20 0.7030 1.0512 1.0341
2.22 0.7578 1.1042 1.0989
2.24 0.8174 1.1572 1.1607
2.26 0.8806 1.2086 1.2168
2.28 0.9438 1.2575 1.2656
2.30 1.0025 1.3036 1.3071
2.32 1.0523 1.3479 1.3428
2.34 1.0906 1.3914 1.3755
2.36 1.1175 1.4355 1.4087
2.38 1.1363 1.4807 1.4453
2.40 1.1523 1.5270 1.4872
2.42 1.1716 1.5734 1.5348
2.44 1.1991 1.6187 1.5873
2.46 1.2379 1.6618 1.6426
2.48 1.2884 1.7020 1.6986
2.50 1.3489 1.7393 1.7532
2.52 1.4162 1.7745 1.8051
2.54 1.4862 1.8086 1.8538
2.56 1.5548 1.8428 1.8996
2.58 1.6183 1.8783 1.9433
2.60 1.6742 1.9157 1.9857
2.62 1.7217 1.9551 2.0273
2.64 1.7616 1.9962 2.0682
2.66 1.7959 2.0384 2.1085
2.68 1.8265 2.0812 2.1485
2.70 1.8554 2.1244 2.1889
2.72 1.8835 2.1679 2.2310
2.74 1.9117 2.2113 2.2760
2.76 1.9403 2.2542 2.3245
2.78 1.9705 2.2965 2.3760
2.80 2.0034 2.3381 2.4289
2.82 2.0407 2.3796 2.4810
2.84 2.0839 2.4223 2.5298
2.86 2.1339 2.4673 2.5736
2.88 2.1909 2.5150 2.6120
2.90 2.2538 2.5651 2.6461
2.92 2.3214 2.6160 2.6783
2.94 2.3917 2.6658 2.7115
2.96 2.4630 2.7127 2.7480
2.98 2.5336 2.7559 2.7891
3.00 2.6026 2.7958 2.8343
3.02 2.6689 2.8337 2.8821
3.04 2.7316 2.8714 2.9307
3.06 2.7896 2.9108 2.9784
3.08 2.8422 2.9533 3.0247
3.10 2.8883 2.9998 3.0699
3.12 2.9275 3.0506 3.1157
3.14 2.9599 3.1055 3.1637
3.16 2.9860 3.1646 3.2153
3.18 3.0080 3.2276 3.2715
3.20 3.0285 3.2944 3.3324
3.22 3.0512 3.3648 3.3977
3.24 3.0794 3.4383 3.4670
3.26 3.1156 3.5142 3.5395
3.28 3.1611 3.5915 3.6144
3.30 3.2166 3.6686 3.6911
3.32 3.2828 3.7442 3.7687
3.34 3.3604 3.8169 3.8465
3.36 3.4498 3.8857 3.9239
3.38 3.5499 3.9502 3.9999
3.40 3.6572 4.0111 4.0737
3.42 3.7656 4.0696 4.1442
3.44 3.8681 4.1274 4.2106
3.46 3.9589 4.1861 4.2726
3.48 4.0355 4.2470 4.3303
3.50 4.1003 4.3107 4.3847
3.52 4.1596 4.3772 4.4374
3.54 4.2224 4.4465 4.4902
3.56 4.2979 4.5187 4.5454
3.58 4.3925 4.5939 4.6050
3.60 4.5088 4.6722 4.6706
3.62 4.6445 4.7534 4.7429
3.64 4.7929 4.8376 4.8217
3.66 4.9445 4.9245 4.9057
3.68 5.0888 5.0140 4.9930
3.70 5.2177 5.1060 5.0815
3.72 5.3271 5.2005 5.1696
3.74 5.4180 5.2971 5.2559
3.76 5.4955 5.3946 5.3394
3.78 5.5662 5.4912 5.4192
3.80 5.6361 5.5844 5.4950
3.82 5.7083 5.6718 5.5669
3.84 5.7831 5.7521 5.6359
3.86 5.8592 5.8253 5.7036
3.88 5.9347 5.8931 5.7722
3.90 6.0092 5.9584 5.8437
3.92 6.0837 6.0250 5.9193
3.94 6.1606 6.0965 5.9990
3.96 6.2422 6.1751 6.0816
3.98 6.3301 6.2611 6.1646
4.00 6.4251 6.3525 6.2447
4.02 6.5268 6.4453 6.3190
4.04 6.6342 6.5343 6.3849
4.06 6.7451 6.6146 6.4412
4.08 6.8555 6.6826 6.4883
4.10 6.9591 6.7371 6.5275
4.12 7.0481 6.7787 6.5613
4.14 7.1142 6.8096 6.5923
4.16 7.1515 6.8326 6.6224
4.18 7.1587 6.8499 6.6527
4.20 7.1399 6.8631 6.6835
4.22 7.1041 6.8728 6.7138
4.24 7.0626 6.8788 6.7420
4.26 7.0257 6.8805 6.7661
4.28 7.0003 6.8766 6.7837
4.30 6.9886 6.8659 6.7928
4.32 6.9896 6.8474 6.7920
4.34 7.0003 6.8203 6.7810
4.36 7.0175 6.7850 6.7608
4.38 7.0383 6.7425 6.7329
4.40 7.0597 6.6948 6.6995
4.42 7.0785 6.6443 6.6624
4.44 7.0907 6.5937 6.6227
4.46 7.0928 6.5452 6.5810
4.48 7.0828 6.5002 6.5369
4.50 7.0605 6.4590 6.4904
4.52 7.0273 6.4207 6.4414
4.54 6.9859 6.3835 6.3901
4.56 6.9389 6.3455 6.3372
4.58 6.8877 6.3052 6.2836
4.60 6.8318 6.2621 6.2303
4.62 6.7690 6.2167 6.1783
4.64 6.6961 6.1698 6.1287
4.66 6.6099 6.1221 6.0822
4.68 6.5084 6.0734 6.0392
4.70 6.3923 6.0229 5.9993
4.72 6.2655 5.9692 5.9616
4.74 6.1349 5.9112 5.9244
4.76 6.0090 5.8486 5.8863
4.78 5.8964 5.7821 5.8460
4.80 5.8033 5.7132 5.8034
4.82 5.7319 5.6442 5.7587
4.84 5.6797 5.5778 5.7126
4.86 5.6400 5.5162 5.6658
4.88 5.6036 5.4615 5.6184
4.90 5.5618 5.4144 5.5703
4.92 5.5086 5.3747 5.5211
4.94 5.4432 5.3408 5.4708
4.96 5.3691 5.3104 5.4199
4.98 5.2930 5.2809 5.3694
5.00 5.2218 5.2507 5.3207
5.02 5.1606 5.2191 5.2752
5.04 5.1116 5.1866 5.2337
5.06 5.0742 5.1549 5.1961
5.08 5.0466 5.1255 5.1618
5.10 5.0259 5.0997 5.1294
5.12 5.0095 5.0777 5.0978
5.14 4.9943 5.0589 5.0666
5.16 4.9765 5.0419 5.0361
5.18 4.9525 5.0253 5.0076
5.20 4.9196 5.0082 4.9830
5.22 4.8779 4.9904 4.9636
5.24 4.8303 4.9726 4.9501
5.26 4.7820 4.9562 4.9421
5.28 4.7390 4.9429 4.9382
5.30 4.7056 4.9347 4.9362
5.32 4.6838 4.9327 4.9341
5.34 4.6728 4.9372 4.9304
5.36 4.6707 4.9468 4.9243
5.38 4.6755 4.9592 4.9162
5.40 4.6855 4.9714 4.9070
5.42 4.6999 4.9803 4.8980
5.44 4.7184 4.9839 4.8902
5.46 4.7409 4.9810 4.8841
5.48 4.7672 4.9720 4.8793
5.50 4.7971 4.9583 4.8752
5.52 4.8295 4.9416 4.8709
5.54 4.8625 4.9238 4.8658
5.56 4.8931 4.9061 4.8599
5.58 4.9179 4.8892 4.8536
5.60 4.9342 4.8732 4.8474
5.62 4.9410 4.8583 4.8417
5.64 4.9391 4.8443 4.8366
5.66 4.9313 4.8315 4.8318
5.68 4.9210 4.8202 4.8266
5.70 4.9111 4.8106 4.8204
5.72 4.9036 4.8026 4.8132
5.74 4.8988 4.7957 4.8049
5.76 4.8960 4.7891 4.7961
5.78 4.8932 4.7821 4.7871
5.80 4.8885 4.7744 4.7784
```

Each is summed from zero, a row standing for 0.01 eV on either side, and the table gives the photon energy by which the area reaches each value. Areas are used since the mesh leaves spikes in the curve itself.

| Area under ε₂ from zero (eV) | Reached at rest by (eV) | At 300 K, pattern 1 (eV) | At 300 K, pattern 2 (eV) | Shift (meV) |
| --- | --- | --- | --- | --- |
| 0.01 | 2.011 | 1.721 | 1.731 | −285 ± 5 |
| 0.03 | 2.082 | 1.850 | 1.848 | −233 ± 1 |
| 0.1 | 2.207 | 2.020 | 2.021 | −186 ± 1 |
| 0.3 | 2.409 | 2.243 | 2.252 | −161 ± 4 |
| 1 | 2.832 | 2.671 | 2.674 | −159 ± 2 |
| 3 | 3.499 | 3.367 | 3.358 | −137 ± 4 |

The area in each window, in eV, shows how the motion changes the absorption there.

| Window (eV) | At rest | At 300 K |
| --- | --- | --- |
| 1.0 to 1.5 | 0.0000 | 0.0004 ± 0.0002 |
| 1.5 to 2.0 | 0.0082 | 0.0875 ± 0.0002 |
| 2.0 to 2.5 | 0.4040 | 0.5804 ± 0.0073 |
| 2.5 to 3.0 | 0.9762 | 1.1378 ± 0.0168 |
| 3.0 to 3.5 | 1.6147 | 1.7645 ± 0.0129 |
| 3.5 to 4.0 | 2.6617 | 2.6518 ± 0.0123 |
| 4.0 to 4.5 | 3.4941 | 3.3371 ± 0.0249 |
| 4.5 to 5.0 | 3.0746 | 2.9387 ± 0.0122 |
| 5.0 to 5.5 | 2.4306 | 2.5074 ± 0.0038 |

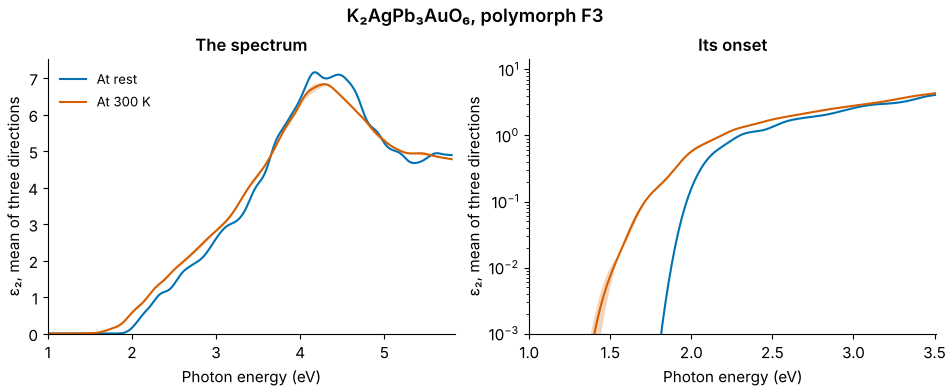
The imaginary part of the permittivity in a supercell of 104 atoms, at rest and displaced as at 300 K, on a linear and a logarithmic scale. The shading spans the two pairs of arrangements. Both curves have the same Gaussian smearing of 0.1 eV.

### Limits

The mesh's least gap at rest is 1.84 eV, against 1.73 eV at the wave vectors where the gap's shift is followed. A mesh this coarse can leave false peaks in either curve, and no finer one was tried.

The smallest areas can follow the smearing's tail and each arrangement's outermost levels, whose least gaps on the mesh are 1.76, 1.55, 1.50 and 1.70 eV. Those depend on the supercell's size, so these shifts aren't the gap's.

Electrons and holes don't interact, the gap is that of r²SCAN+rVV10, and spin–orbit coupling, thermal expansion and polar waves longer than the supercell are left out.

The bars are half the difference between two pairs of arrangements, and at least one in the last digit. They cover sampling alone, and two pairs can agree by chance.

The displacements are those of PET-MAD's harmonic phonons, and DFT's restoring work on them is 1.04 times the harmonic one.

### Wall time and hardware

VASP, r²SCAN+rVV10, self-consistent density and optical spectrum of a supercell of 104 atoms: a median of 75 min of wall time each (43 to 81 over 5 runs, to the nearest minute), on 60 virtual x86-64 CPUs of shared hosts, with one rank on each or on every other one
